# Inelastic neutron scattering: BeXe5Cl12, polymorph S42

The nominal charges in BeXe5Cl12 are Be +2, Xe +2 and Cl -1.

The phonons here are calculated in the learned interatomic potential that was used for the structure search.

A neutron that creates a phonon loses that phonon's energy, so the scattering at each momentum transfer Q maps the spectrum. For one mode of angular frequency ω and eigenvector e, the strength is |Σ b·exp(−Q·U·Q/2)·(Q·e)/√m|²·(n + 1)·ħ/(2ω). Σ runs over the primitive cell's N atoms, b is the natural element's coherent scattering length in pymatgen's table, U the atom's mean square displacement, m its mass and n the mode's occupation. The dynamical matrix is taken at Q with the atoms' positions in its phases, so e already holds the phase factor through which the atoms interfere. S(Q, E) is the sum of the strengths in an energy bin, averaged over the directions of Q, and divided by N and by the bin's width. Modes under 0.1 THz are left out.

## Polymorph S42

The phonons are the learned potential's, from a supercell of 1188 atoms. In each of 40 shells of Q, 0.25 1/Å thick, 100 vectors were drawn at random. The table gives S(Q, E) in thousandths of fm² per meV and atom, averaged over ranges of Q in 1/Å. Empty rows are skipped. Below the optical modes the scattering comes from few of the vectors, and is the least sure. Warming fills the low modes, but its thermal factor also weakens every one-phonon line, so the warm spectrum can lie under the cold one at high energies.

| Energy (meV) | 20 K, Q 0 to 2 | 20 K, Q 2 to 4 | 20 K, Q 4 to 6 | 20 K, Q 6 to 8 | 20 K, Q 8 to 10 | 300 K, Q 2 to 10 |
| --- | --- | --- | --- | --- | --- | --- |
| 0.0 to 2.3 | 90.7 | 699.4 | 1371.6 | 2270.0 | 2375.7 | 988.2 |
| 2.3 to 4.7 | 83.7 | 589.8 | 1204.7 | 1873.0 | 2021.2 | 560.6 |
| 4.7 to 7.0 | 78.9 | 534.0 | 1135.9 | 1750.4 | 1843.0 | 358.1 |
| 7.0 to 9.3 | 50.5 | 358.4 | 787.4 | 1193.4 | 1297.4 | 197.1 |
| 9.3 to 11.7 | 23.0 | 164.5 | 365.8 | 571.4 | 641.1 | 80.2 |
| 11.7 to 14.0 | 1.4 | 14.7 | 30.5 | 54.9 | 71.0 | 15.5 |
| 14.0 to 16.3 | 1.5 | 16.9 | 33.8 | 60.7 | 72.4 | 15.4 |
| 16.3 to 18.7 | 1.6 | 13.4 | 30.8 | 58.1 | 68.6 | 12.0 |
| 18.7 to 21.0 | 0.6 | 7.4 | 13.2 | 27.5 | 35.0 | 5.8 |
| 21.0 to 23.4 | 0.4 | 5.8 | 11.6 | 22.8 | 25.7 | 4.8 |
| 23.4 to 25.7 | 0.5 | 7.2 | 16.9 | 32.2 | 37.5 | 6.2 |
| 25.7 to 28.0 | 0.6 | 8.6 | 18.2 | 30.4 | 41.2 | 6.5 |
| 28.0 to 30.4 | 0.2 | 1.4 | 2.9 | 5.1 | 6.0 | 1.1 |
| 30.4 to 32.7 | 0.1 | 1.7 | 2.7 | 5.4 | 6.5 | 1.0 |
| 32.7 to 35.0 | 0.2 | 1.4 | 3.1 | 5.7 | 7.8 | 1.0 |
| 35.0 to 37.4 | 0.2 | 1.7 | 3.2 | 6.3 | 8.6 | 1.0 |
| 37.4 to 39.7 | 0.3 | 2.1 | 5.1 | 9.5 | 10.6 | 1.4 |
| 39.7 to 42.0 | 0.9 | 5.2 | 11.2 | 17.9 | 24.7 | 2.8 |
| 42.0 to 44.4 | 0.4 | 1.6 | 4.1 | 7.5 | 10.3 | 1.0 |
| 53.7 to 56.0 | 1.9 | 9.6 | 27.0 | 39.8 | 51.4 | 6.1 |
| 56.0 to 58.4 | 0.9 | 5.8 | 13.1 | 19.0 | 26.6 | 3.2 |
| 60.7 to 63.1 | 0.0 | 0.3 | 0.2 | 0.3 | 0.4 | 0.1 |
| 63.1 to 65.4 | 0.0 | 1.3 | 2.5 | 4.8 | 5.7 | 1.0 |
| 65.4 to 67.7 | 0.0 | 0.6 | 1.6 | 2.9 | 3.2 | 0.6 |
| 67.7 to 70.1 | 5.9 | 24.2 | 67.7 | 79.4 | 112.4 | 5.1 |
| 70.1 to 72.4 | 0.0 | 0.9 | 1.8 | 3.0 | 3.3 | 0.6 |
| 72.4 to 74.7 | 0.0 | 0.6 | 2.2 | 2.5 | 4.5 | 0.6 |
| 74.7 to 77.1 | 0.8 | 5.8 | 14.0 | 19.4 | 27.7 | 3.2 |
| 77.1 to 79.4 | 1.2 | 5.7 | 17.1 | 25.8 | 39.4 | 3.8 |
| 79.4 to 81.7 | 0.3 | 1.6 | 4.2 | 4.3 | 6.9 | 1.0 |
| 81.7 to 84.1 | 0.2 | 1.0 | 2.6 | 2.7 | 4.7 | 0.8 |
| 84.1 to 86.4 | 0.3 | 1.0 | 2.9 | 4.8 | 5.8 | 1.1 |
| 86.4 to 88.7 | 0.6 | 1.6 | 4.3 | 5.9 | 8.2 | 1.4 |
| 88.7 to 91.1 | 0.6 | 1.3 | 3.6 | 7.7 | 10.1 | 1.4 |

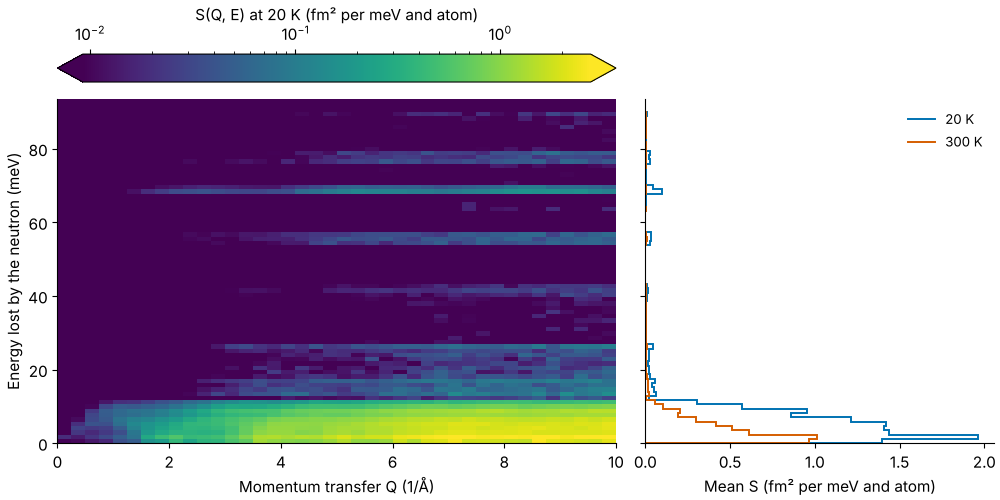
The coherent one-phonon scattering by a powder of S42 at 20 K (left, on a logarithmic scale), and its mean over Q from 2 to 10 1/Å at two temperatures (right). The speckle comes from sampling 100 vectors in each shell of Q.

These are the peaks of the mean spectrum at 20 K. A peak is a bin, 1.17 meV wide, that stands over three combined standard errors above the dip between it and any higher one. The search starts after the first bin that lies wholly above 0.1 THz, and at most the ten highest are listed. The spectrum is highest at 1.8 meV, with S = 1.9618 ±0.0171, but that bin doesn't pass this test, so the table omits it.

| Energy (meV) | THz | S (fm² per meV and atom) | Standard error of S over ten batches of directions |
| --- | --- | --- | --- |
| 8.8 | 2.12 | 0.9564 | ±0.0067 |
| 13.4 | 3.25 | 0.0649 | ±0.0030 |
| 16.9 | 4.09 | 0.0597 | ±0.0031 |
| 26.3 | 6.35 | 0.0452 | ±0.0018 |
| 41.4 | 10.02 | 0.0178 | ±0.0003 |
| 55.5 | 13.41 | 0.0338 | ±0.0012 |
| 68.3 | 16.52 | 0.0969 | ±0.0015 |
| 76.5 | 18.49 | 0.0276 | ±0.0007 |
| 78.8 | 19.06 | 0.0247 | ±0.0008 |
| 89.3 | 21.60 | 0.0113 | ±0.0005 |

## Limits

As a test, six supercells were drawn from the harmonic phonons' own distribution of displacements, with zero-point motion. This is the rms force that the harmonic constants miss in them, as a share of the whole, at the first of 100, 300 and 600 K where it passes 40%. The test's supercell is smaller than the phonons', and has harmonic constants of its own. A large share need not shift an element's mean frequency much.

| T (K) | All atoms of S42 | Be | Cl | Xe |
| --- | --- | --- | --- | --- |
| 100 | 68% | 22% | 71% | 44% |

The bars cover the sampling alone. Incoherent scattering, absorption, scattering by several phonons and the modes' widths are left out, as is which Q and E an instrument can reach. For these phonons DFT's structure of S42 was relaxed afresh in the learned potential, which changed it by 2.8% in volume and up to 0.41 Å in an atom's place. The phonons are those of the result, which can differ from the search's structure too. With the force constants interpolated between the supercell's own wave vectors, S42 has imaginary modes down to 0.01i THz, which are left out of any sum that meets them. They may be artefacts of that interpolation. In S42 68% of the rms force at 100 K isn't harmonic, so its values at that temperature and above are rough. No separate long-range electric term is added to the phonons, so the splitting of longitudinal from transverse optical modes is missing at Γ and rough near it.
